# Raman spectra of a single crystal: CaTi2V4O15, polymorph S12

The nominal charges in CaTi2V4O15 are Ca +2, Ti +4, V +5 and O -2.

The modes are from r²SCAN+rVV10, and the response to a field from r²SCAN, in our DFT code.

A single crystal shows a mode's Raman tensor entry by entry. With the laser polarised along i and the analyser along j, a line's area goes as the square of the entry ij, summed over a degenerate mode's partners, times (ν₀ − ν)⁴ (n + 1)/ν, as in a powder. So turning the crystal sorts the lines by symmetry. The tensors are those calculated for the Raman spectrum, in the Cartesian axes of the relaxed cell, and are printed in its log.

The largest area is that of the mode at 836 cm⁻¹ (A) in the geometry xx, where the squared entry is 52.9966 Å⁴/amu. With that as 100, at 532 nm and 300 K, the areas are:

| cm⁻¹ | Symmetry | xx | yy | zz | yz | xz | xy |
| --- | --- | --- | --- | --- | --- | --- | --- |
| 83.0 | B | 0.0 | 0.0 | 0.0 | 12.4 | 0.0 | 19.6 |
| 88.3 | A | 0.2 | 0.4 | 24.1 | 0.0 | 0.0 | 0.0 |
| 97.1 | B | 0.0 | 0.0 | 0.0 | 0.8 | 0.0 | 3.4 |
| 103.0 | A | 10.8 | 3.3 | 25.9 | 0.0 | 0.5 | 0.0 |
| 113.4 | A | 3.4 | 3.0 | 0.1 | 0.0 | 0.2 | 0.0 |
| 126.3 | A | 11.4 | 0.4 | 11.4 | 0.0 | 1.7 | 0.0 |
| 129.4 | B | 0.0 | 0.0 | 0.0 | 0.0 | 0.0 | 0.5 |
| 131.4 | B | 0.0 | 0.0 | 0.0 | 3.9 | 0.0 | 2.5 |
| 144.2 | B | 0.0 | 0.0 | 0.0 | 1.3 | 0.0 | 0.2 |
| 150.7 | A | 16.7 | 0.7 | 2.0 | 0.0 | 4.1 | 0.0 |
| 157.1 | A | 0.1 | 0.8 | 0.8 | 0.0 | 0.3 | 0.0 |
| 165.9 | B | 0.0 | 0.0 | 0.0 | 0.0 | 0.0 | 2.8 |
| 181.0 | A | 10.3 | 0.1 | 0.4 | 0.0 | 7.8 | 0.0 |
| 186.5 | B | 0.0 | 0.0 | 0.0 | 0.7 | 0.0 | 1.4 |
| 206.7 | B | 0.0 | 0.0 | 0.0 | 0.1 | 0.0 | 0.4 |
| 214.2 | B | 0.0 | 0.0 | 0.0 | 8.2 | 0.0 | 26.8 |
| 214.8 | A | 8.1 | 0.0 | 3.7 | 0.0 | 2.6 | 0.0 |
| 221.9 | A | 5.1 | 0.1 | 0.5 | 0.0 | 0.8 | 0.0 |
| 225.3 | B | 0.0 | 0.0 | 0.0 | 0.7 | 0.0 | 1.4 |
| 241.5 | B | 0.0 | 0.0 | 0.0 | 0.0 | 0.0 | 0.4 |
| 246.9 | A | 14.6 | 15.7 | 2.8 | 0.0 | 0.1 | 0.0 |
| 251.1 | A | 1.6 | 2.1 | 4.1 | 0.0 | 1.5 | 0.0 |
| 257.7 | B | 0.0 | 0.0 | 0.0 | 1.5 | 0.0 | 3.0 |
| 264.2 | A | 43.2 | 11.6 | 7.1 | 0.0 | 5.5 | 0.0 |
| 276.6 | A | 1.5 | 0.0 | 1.0 | 0.0 | 3.2 | 0.0 |
| 279.6 | B | 0.0 | 0.0 | 0.0 | 0.0 | 0.0 | 0.4 |
| 297.8 | B | 0.0 | 0.0 | 0.0 | 1.3 | 0.0 | 0.0 |
| 307.8 | A | 86.6 | 0.5 | 0.1 | 0.0 | 17.4 | 0.0 |
| 319.1 | A | 0.1 | 1.3 | 1.0 | 0.0 | 0.1 | 0.0 |
| 322.6 | B | 0.0 | 0.0 | 0.0 | 0.1 | 0.0 | 3.9 |
| 335.8 | B | 0.0 | 0.0 | 0.0 | 0.3 | 0.0 | 3.0 |
| 340.8 | A | 0.9 | 15.4 | 28.1 | 0.0 | 5.3 | 0.0 |
| 345.3 | B | 0.0 | 0.0 | 0.0 | 3.8 | 0.0 | 3.9 |
| 355.9 | A | 9.0 | 0.4 | 0.1 | 0.0 | 0.1 | 0.0 |
| 357.1 | A | 23.3 | 3.2 | 7.9 | 0.0 | 0.4 | 0.0 |
| 357.3 | B | 0.0 | 0.0 | 0.0 | 4.6 | 0.0 | 1.8 |
| 366.8 | B | 0.0 | 0.0 | 0.0 | 5.1 | 0.0 | 10.8 |
| 376.4 | B | 0.0 | 0.0 | 0.0 | 0.0 | 0.0 | 0.0 |
| 384.0 | A | 50.1 | 3.9 | 7.2 | 0.0 | 21.1 | 0.0 |
| 411.3 | B | 0.0 | 0.0 | 0.0 | 0.2 | 0.0 | 2.4 |
| 416.7 | A | 88.1 | 0.3 | 0.0 | 0.0 | 13.8 | 0.0 |
| 423.0 | B | 0.0 | 0.0 | 0.0 | 9.6 | 0.0 | 38.2 |
| 423.1 | A | 12.3 | 14.3 | 3.0 | 0.0 | 0.0 | 0.0 |
| 430.4 | A | 0.2 | 1.4 | 0.6 | 0.0 | 0.1 | 0.0 |
| 434.2 | B | 0.0 | 0.0 | 0.0 | 36.9 | 0.0 | 1.0 |
| 457.7 | A | 70.2 | 1.8 | 0.4 | 0.0 | 12.6 | 0.0 |
| 559.3 | B | 0.0 | 0.0 | 0.0 | 0.0 | 0.0 | 0.0 |
| 572.6 | A | 3.3 | 2.9 | 3.8 | 0.0 | 0.1 | 0.0 |
| 655.2 | B | 0.0 | 0.0 | 0.0 | 0.0 | 0.0 | 0.1 |
| 714.9 | A | 1.2 | 1.0 | 1.2 | 0.0 | 0.8 | 0.0 |
| 724.2 | B | 0.0 | 0.0 | 0.0 | 23.4 | 0.0 | 4.0 |
| 736.1 | A | 0.4 | 3.7 | 0.4 | 0.0 | 0.1 | 0.0 |
| 753.8 | A | 0.4 | 2.5 | 0.4 | 0.0 | 0.3 | 0.0 |
| 754.1 | B | 0.0 | 0.0 | 0.0 | 0.1 | 0.0 | 0.5 |
| 760.4 | B | 0.0 | 0.0 | 0.0 | 72.6 | 0.0 | 43.8 |
| 835.7 | A | 100.0 | 12.8 | 3.2 | 0.0 | 3.3 | 0.0 |
| 862.4 | B | 0.0 | 0.0 | 0.0 | 4.6 | 0.0 | 0.2 |
| 913.2 | A | 29.3 | 2.9 | 3.1 | 0.0 | 0.9 | 0.0 |
| 938.4 | B | 0.0 | 0.0 | 0.0 | 0.6 | 0.0 | 0.0 |
| 985.4 | B | 0.0 | 0.0 | 0.0 | 0.0 | 0.0 | 0.2 |
| 987.1 | A | 9.8 | 43.1 | 0.0 | 0.0 | 2.6 | 0.0 |
| 990.2 | A | 48.8 | 44.9 | 55.8 | 0.0 | 0.3 | 0.0 |
| 1030.5 | B | 0.0 | 0.0 | 0.0 | 2.8 | 0.0 | 0.0 |

The polar modes' values are for transverse waves, and a geometry that makes a longitudinal or an oblique wave would shift them.

The Raman tensors are static ones, which hold for a laser well below the crystal's electronic transitions. On its k-mesh, r²SCAN+rVV10 gives a gap of 2.88 eV and a smallest direct gap of 2.95 eV. The r²SCAN run for the field gives a gap of 2.88 eV on its own mesh. HSE06 gives 3.96 eV, on the mesh of its run in a field. The laser's 2.33 eV is 0.55 eV below the smallest calculated gap, where the approach to resonance can already strengthen some lines more than others.

These gaps are only a guide to where absorption starts, since semilocal functionals tend to make gaps too small, a k-mesh can miss the band edges, and excitons are left out. The modes' frequencies and symmetries don't depend on the laser, but the strengths are those of scattering far from resonance, and a spectrum measured with this laser may have different ones.

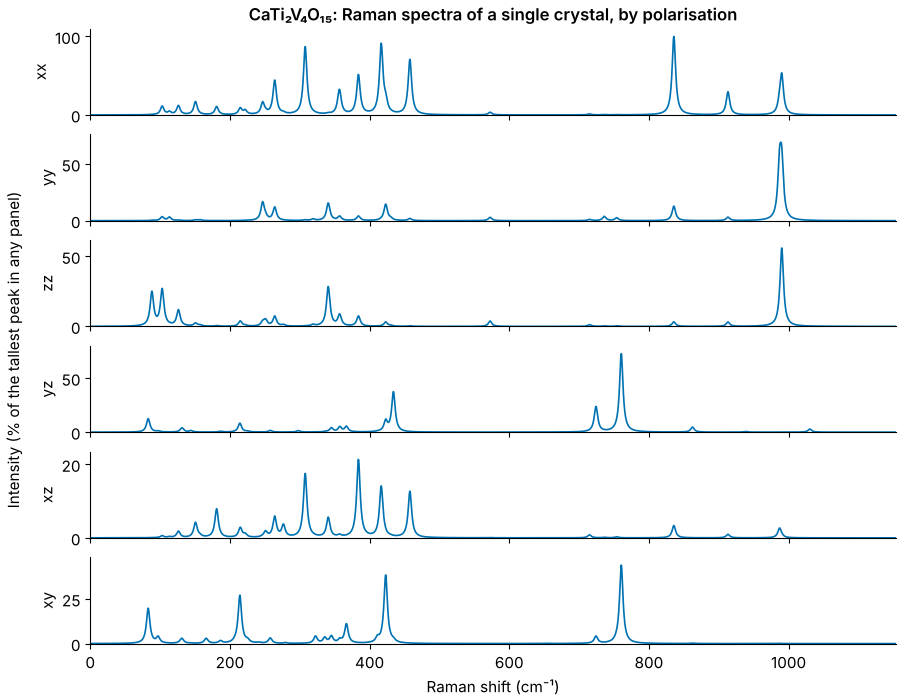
The Raman spectra of a single crystal of polymorph S12 of CaTi2V4O15 at 532 nm and 300 K, with resonance left out. Each panel's two letters are the Cartesian axes along which the incoming and the scattered light are polarised, and each has its own scale. Lines are drawn 6 cm⁻¹ wide.
